# The vibrations of Ag4B2OF8

The nominal charges in Ag4B2OF8 are Ag +1, B +3, O -2 and F -1. These are the harmonic vibrations of its low states, in a learned interatomic potential.

## S1, at 0.0 meV/atom

Harmonic phonons, in a supercell of 60 atoms: the mean frequency is 10.66 THz and the highest 34.97 THz.
This small supercell only interpolates most wave vectors, so imaginary modes in it are weak evidence of instability. They came out at q = (0.5, 0, 0.5), 1.59i THz; q = (0.5, 0, 0), 1.57i THz; q = (0, 0.5, 0), 0.74i THz; q = (0, 0.5, 0.5), 0.61i THz.
On the mesh, 1.4% of the modes came out below 0.3i THz. Imaginary modes count as real in what follows.
The zero-point energy is 66.3 meV/atom. The vibrational free energy is 15.1 meV/atom at 300 K and -252.2 at 900 K, with entropies of 3.52 and 6.40 k per atom.

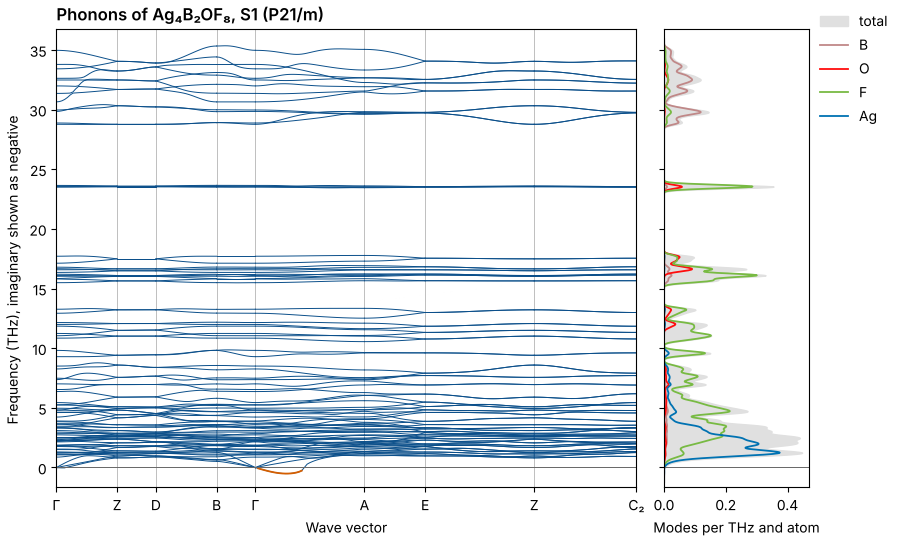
The phonon dispersion of S1, the lowest state, and its density of states by element, from finite displacements in a supercell of 960 atoms in the learned potential, with no splitting of longitudinal and transverse optical modes at Γ. A branch dips to 0.51i THz, but only where it is interpolated: at the wave vectors that the supercell holds, none is imaginary. The search's smaller supercell had given 1.59i THz at q = (0.5, 0, 0.5), which this one doesn't bear out. The top tenth of the frequency range, which ends near 35.3 THz, is 78% B by kinetic energy, and the lowest 15% of the modes are 80% Ag and 17% F.

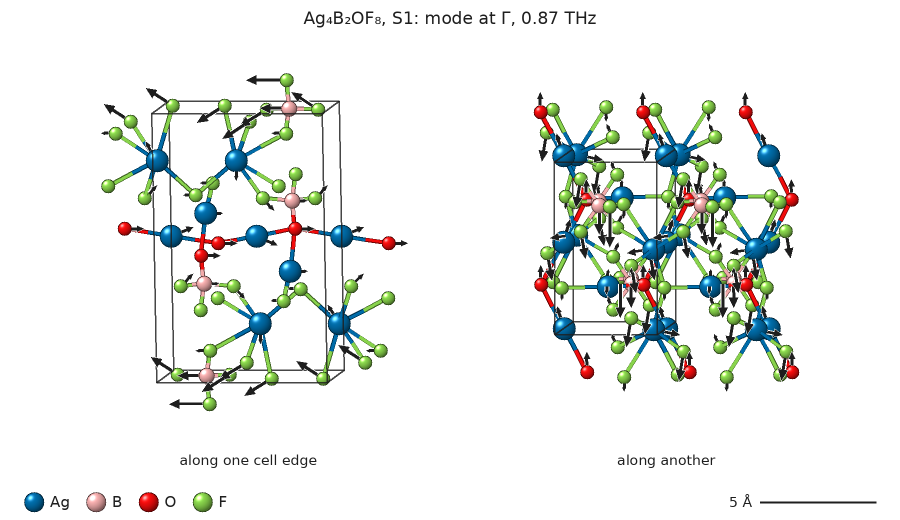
The lowest optical mode at Γ, in S1: 0.87 THz (29 cm⁻¹). By kinetic energy it is 64% Ag and 31% F. The arrows give the atoms' displacements, much enlarged and seen along two edges of the cell. Those under 15% of the largest are left out.

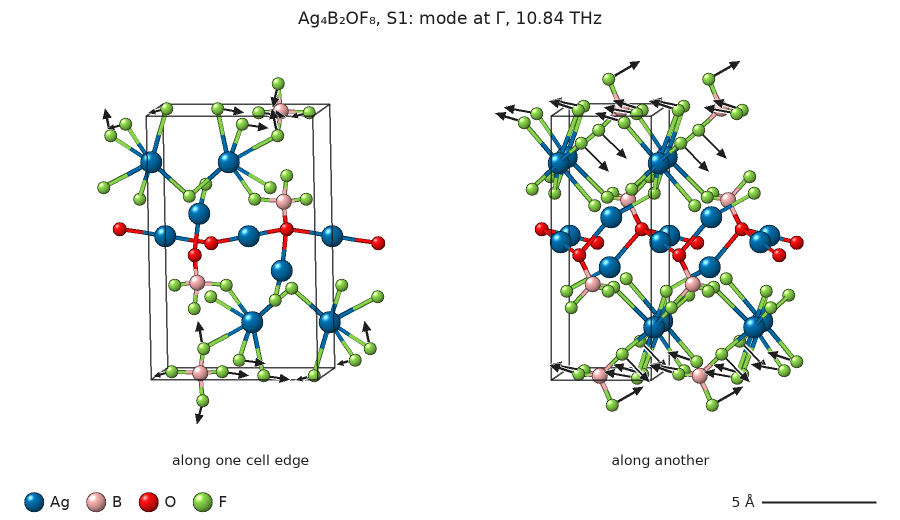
The mode at Γ in which F carries most of the motion, in S1: 10.84 THz (362 cm⁻¹). By kinetic energy it is 100% F. The arrows give the atoms' displacements, much enlarged and seen along two edges of the cell. Those under 15% of the largest are left out.

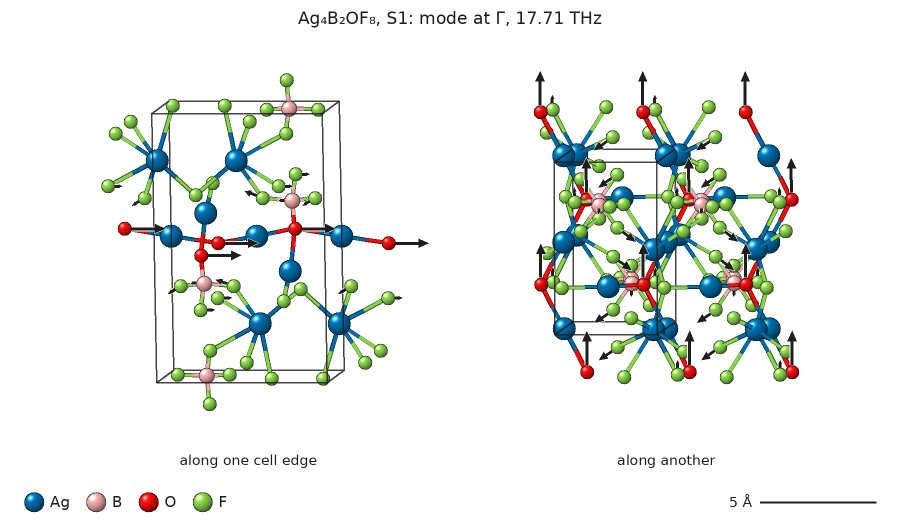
The mode at Γ in which O carries most of the motion, in S1: 17.71 THz (591 cm⁻¹). By kinetic energy it is 56% O and 41% F. The arrows give the atoms' displacements, much enlarged and seen along two edges of the cell. Those under 15% of the largest are left out.

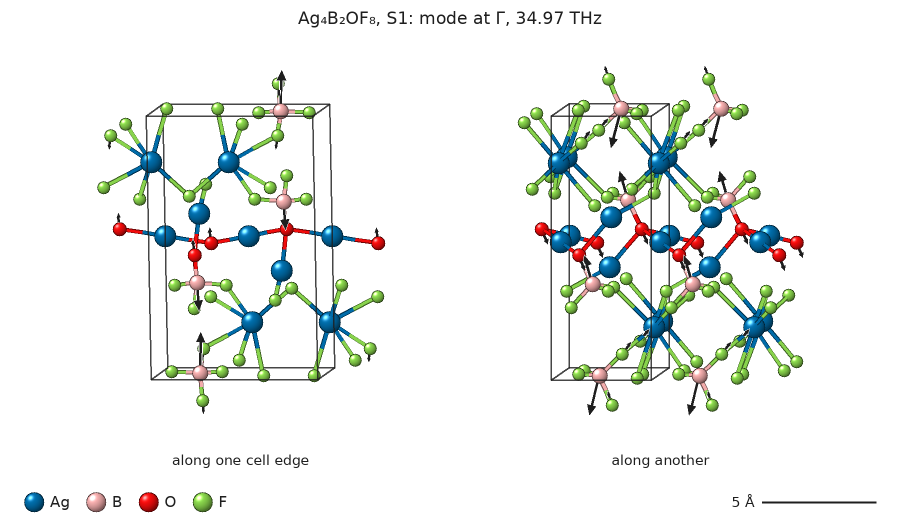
The highest mode at Γ, in S1: 34.97 THz (1166 cm⁻¹). By kinetic energy it is 78% B and 14% F. The arrows give the atoms' displacements, much enlarged and seen along two edges of the cell. Those under 15% of the largest are left out.

## S2, at +0.1 meV/atom

Harmonic phonons, in a supercell of 120 atoms: the mean frequency is 10.67 THz and the highest 35.32 THz.
This small supercell only interpolates most wave vectors, so imaginary modes in it are weak evidence of instability. They came out at q = (0, 0.5, 0), 1.28i THz (its cell is too large to follow); q = (0, 0.5, 0.5), 1.24i THz (its cell is too large to follow); q = (0.5, 0, 0), 0.53i THz (its cell is too large to follow); q = (0.5, 0, 0.5), 0.50i THz (its cell is too large to follow).
On the mesh, 0.6% of the modes came out below 0.3i THz. Imaginary modes count as real in what follows.
The zero-point energy is 66.3 meV/atom. The vibrational free energy is 16.4 meV/atom at 300 K and -248.2 at 900 K, with entropies of 3.47 and 6.35 k per atom.

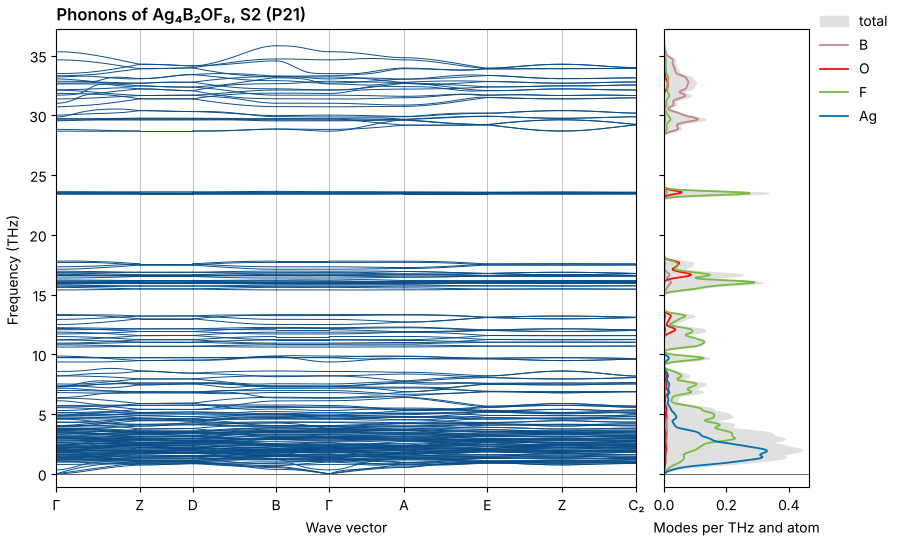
The phonon dispersion of S2, at +0.1 meV/atom, and its density of states by element, from finite displacements in a supercell of 960 atoms in the learned potential, with no splitting of longitudinal and transverse optical modes at Γ. No branch is imaginary by more than 0.1i THz. The search's smaller supercell had given 1.28i THz at q = (0, 0.5, 0), which this one doesn't bear out. The top tenth of the frequency range, which ends near 35.8 THz, is 78% B by kinetic energy, and the lowest 15% of the modes are 79% Ag and 18% F.

## S3, at +0.8 meV/atom

Harmonic phonons, in a supercell of 120 atoms: the mean frequency is 10.64 THz and the highest 35.59 THz.
This small supercell only interpolates most wave vectors, so imaginary modes in it are weak evidence of instability. They came out at q = (0.5, 0, 0), 1.61i THz (its cell is too large to follow); q = (0.5, 0, 0.5), 1.61i THz (its cell is too large to follow); q = (0, 0.5, 0.5), 0.88i THz (its cell is too large to follow); q = (0, 0, 0.5), 0.76i THz (its cell is too large to follow).
On the mesh, 1.7% of the modes came out below 0.3i THz. Imaginary modes count as real in what follows.
The zero-point energy is 66.2 meV/atom. The vibrational free energy is 14.9 meV/atom at 300 K and -252.8 at 900 K, with entropies of 3.53 and 6.41 k per atom.

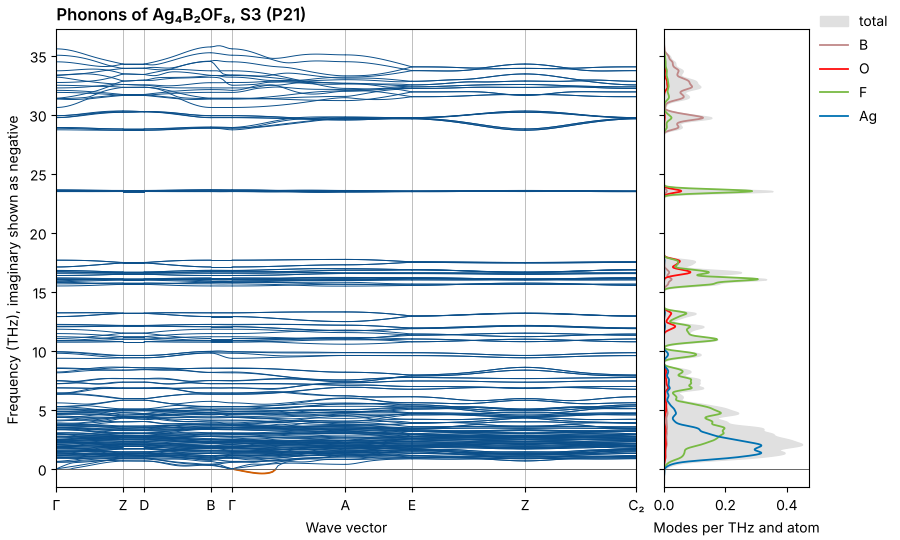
The phonon dispersion of S3, at +0.8 meV/atom, and its density of states by element, from finite displacements in a supercell of 960 atoms in the learned potential, with no splitting of longitudinal and transverse optical modes at Γ. A branch dips to 0.40i THz, but only where it is interpolated: at the wave vectors that the supercell holds, none is imaginary. The search's smaller supercell had given 1.61i THz at q = (0.5, 0, 0), which this one doesn't bear out. The top tenth of the frequency range, which ends near 35.8 THz, is 78% B by kinetic energy, and the lowest 15% of the modes are 78% Ag and 19% F.
